# Polymorphs under pressure: SiMo3H22, polymorph S41

DFT here is VASP in r²SCAN+rVV10.

The nominal charges in SiMo3H22 are Si +4, Mo +6 and H -1.

## The polymorphs of SiMo3H22 under pressure

Pressure favours the denser polymorph, since its free energy rises at a rate equal to its volume. All are counted from S41, which has the lowest free energy at 300 K among those calculated in DFT, though it need not have the lowest static energy. To first order, one that lies ΔF above it and differs in volume by ΔV overtakes it at P = −ΔF/ΔV, where one GPa times one Å³ is 6.2415 meV. The static energy ΔE gives a second estimate, without vibrations or the orderings' entropy.

No new runs are needed for this. A static energy is that of the polymorph's lowest state, as it was relaxed for the ranking in r²SCAN+rVV10, with no spin–orbit coupling, and a volume is the mean over its states by their shares at 300 K. The free energies are those of the polymorphs' ranking, which adds the learned potential's harmonic vibrations and the orderings' entropy to DFT's energies. A relaxation settles a volume only roughly, so a ΔV within a chosen 0.5%, here 0.063 Å³/atom, is taken to leave the crossing unresolved.

| polymorph | volume (Å³/atom) | ΔV (Å³/atom) | ΔF at 300 K (meV/atom) | static ΔE (meV/atom) | crossing at 300 K (GPa) | static crossing (GPa) |
| --- | --- | --- | --- | --- | --- | --- |
| S41 | 12.554 | 0.000 | 0.00 | 0.00 | — | — |
| S38 | 10.886 | -1.668 | +1.94 | -5.74 | 0.19 | already lower |
| S36 | 12.253 | -0.301 | +2.43 | -0.33 | 1.29 | already lower |
| S5 | 11.179 | -1.375 | +2.45 | -7.34 | 0.29 | already lower |
| S2 | 11.337 | -1.217 | +2.63 | -7.94 | 0.35 | already lower |
| S4 | 10.875 | -1.679 | +3.20 | -7.76 | 0.31 | already lower |
| S1 | 10.613 | -1.941 | +3.96 | -8.56 | 0.33 | already lower |
| S3 | 10.633 | -1.921 | +4.71 | -8.17 | 0.39 | already lower |
| S8 | 11.571 | -0.983 | +5.46 | -4.05 | 0.89 | already lower |
| S7 | 10.712 | -1.842 | +6.40 | -5.42 | 0.56 | already lower |
| S104 | 11.207 | -1.347 | +7.24 | -5.79 | 0.86 | already lower |
| S6 | 10.802 | -1.752 | +7.91 | -3.96 | 0.72 | already lower |

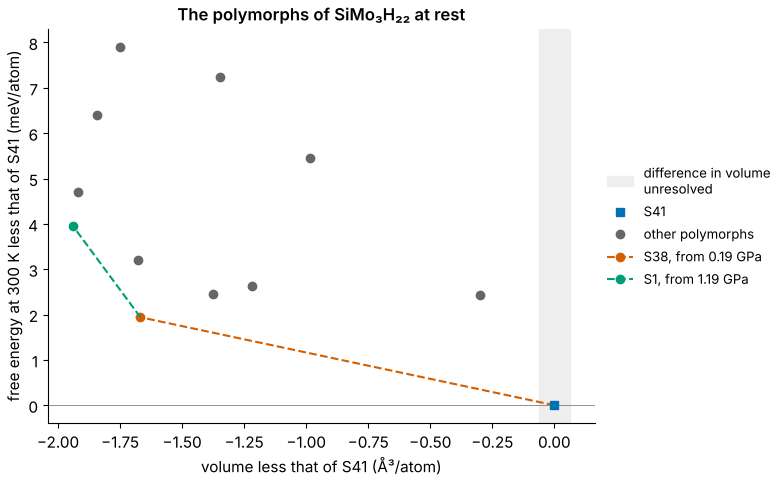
Each polymorph's free energy at 300 K against its static volume, both counted from those of S41. Pressure favours the points to the left. A dashed line leads to each polymorph that takes over, and its steepness is proportional to the pressure at which it does.

First order neglects that two polymorphs may compress differently, so it holds only at a pressure that is small beside the bulk modulus. At 300 K, S38 takes over from S41 at 1.94/(1.668 × 6.2415) = 0.19 GPa. Moving their difference in volume by 0.063 either way makes that 0.18 to 0.19 GPa, and each meV per atom of error in their free energies moves it by 0.10 GPa. At 300 K, S1 takes over from S38 at 2.02/(0.273 × 6.2415) = 1.19 GPa. Moving their difference in volume by 0.063 either way makes that 0.96 to 1.54 GPa, and each meV per atom of error in their free energies moves it by 0.59 GPa. Allowing for a volume that is up to 0.063 Å³/atom smaller than calculated, S3 might overtake S1 too.

### How far to trust it

The thermal terms are the learned potential's and harmonic, which is poor for a polymorph with soft modes, and nothing here measures their error. The volumes are static ones at rest, so thermal expansion is left out. Only polymorphs that were calculated in DFT are compared, so a denser one that is high at rest would be missed, and so would decomposition into other compounds.

## Warnings and later runs

These are from the report's output for this calculation, and apply here too.

warning: There is no bulk modulus for S41, so how far first order holds is unknown.
